# Photoelasticity: KY6AgAuBr21, polymorph F2

The nominal charges in KY6AgAuBr21 are K +1, Y +3, Ag +1, Au +1 and Br -1.

## Ordering F2-1 (P1)

It stands for 68% of the polymorph at 300 K. Its modes are its own, so what follows isn't averaged with other orderings.

The modes are from r²SCAN+rVV10, and the response to a field from r²SCAN, in our DFT code.

A strain changes the refractive indices. The photoelastic tensor p is the slope of the inverse of ε∞ against the strain.

The relaxed cell was strained in each of the six ways, in both senses, with the atoms held at their fractional places. The stress in GPa, positive in tension, and the forces in eV/Å are from r²SCAN+rVV10 on a mesh of 3×3×2 k-points. ε∞ is from r²SCAN on a mesh of 2×2×2. Shears are engineering strains, and tensors are listed as xx, yy, zz, yz, xz and xy. Our DFT code returned:

```
strain xx +1%
stress 0.6493 0.2373 0.2922 0.0488 -0.0275 -0.0758
ε∞ 3.349472 3.290253 3.439477 0.097999 -0.084117 0.144142
K1 -0.01591 -0.00329 -0.00300
K2 0.01574 0.00413 0.00260
Br1 0.01038 -0.02465 0.03288
Br2 0.08714 -0.05750 -0.03092
Br3 -0.07238 0.04040 0.01429
Br4 -0.01787 0.04685 0.00532
Br5 -0.01360 0.01212 -0.03830
Br6 -0.10709 0.02747 -0.01704
Br7 -0.05076 0.01557 -0.01935
Br8 -0.09959 0.02773 -0.00433
Br9 0.03418 -0.01696 0.01603
Br10 0.10994 -0.02441 0.00287
Br11 0.00823 -0.00942 0.04270
Br12 0.10215 -0.02076 0.00780
Br13 0.06327 -0.05133 -0.02180
Br14 -0.06915 0.05065 0.02280
Br15 -0.00148 -0.02884 0.01457
Br16 0.08511 -0.05006 -0.00435
Br17 -0.07707 0.04510 0.01390
Br18 0.00314 0.02939 -0.01382
Br19 -0.01809 0.01017 -0.04650
Br20 -0.10510 0.03741 -0.00422
Br21 -0.02221 0.00900 -0.03994
Br22 -0.10682 0.02011 -0.00556
Br23 0.02520 -0.00921 0.03825
Br24 0.10637 -0.01746 0.00546
Br25 0.01189 -0.01358 0.04099
Br26 0.10682 -0.03439 0.00596
Br27 0.05802 -0.04806 -0.01309
Br28 -0.06375 0.05250 0.01422
Br29 0.17962 -0.05103 0.05768
Br30 0.07347 -0.04937 -0.01674
Br31 -0.07555 0.05403 0.02922
Br32 -0.18649 0.06126 -0.04577
Br33 -0.00947 0.00896 -0.04199
Br34 -0.10504 0.02020 -0.00384
Br35 -0.03466 0.01354 -0.01403
Br36 -0.11189 0.01648 -0.01306
Br37 0.02054 -0.00939 0.03649
Br38 0.09640 -0.02380 0.00922
Br39 0.01816 -0.00883 0.04445
Br40 0.11576 -0.03211 0.00567
Br41 0.06825 -0.05041 -0.02291
Br42 -0.05375 0.04857 0.02117
Y1 -0.00631 0.00693 0.01020
Y2 0.00625 -0.00345 -0.00416
Y3 0.03415 -0.00094 -0.02216
Y4 -0.02665 -0.00127 0.01874
Y5 0.00127 0.02497 0.00130
Y6 -0.00624 -0.01902 -0.00490
Y7 0.02331 -0.00348 -0.00342
Y8 -0.01818 -0.00773 0.00320
Y9 -0.01367 0.01828 0.00819
Y10 0.01247 -0.01268 -0.02257
Y11 0.01485 0.00887 -0.00470
Y12 -0.03180 0.00297 0.01299
Ag1 0.01395 -0.00658 -0.02170
Ag2 0.00520 -0.00663 -0.01840
Au1 0.00950 -0.00743 -0.01059
Au2 -0.00016 -0.00959 -0.00599

strain xx -1%
stress -0.6950 -0.2493 -0.3132 -0.0548 0.0338 0.0908
ε∞ 3.378798 3.327575 3.482253 0.101594 -0.088177 0.139696
K1 0.01845 0.00338 0.00323
K2 -0.01849 -0.00482 -0.00233
Br1 -0.01120 0.02660 -0.03483
Br2 -0.09314 0.05918 0.03534
Br3 0.07665 -0.04406 -0.01589
Br4 0.02193 -0.04850 -0.00732
Br5 0.01434 -0.01143 0.03940
Br6 0.11106 -0.02972 0.01537
Br7 0.05537 -0.01521 0.01737
Br8 0.10333 -0.03050 0.00258
Br9 -0.03519 0.01683 -0.01596
Br10 -0.11436 0.02706 -0.00008
Br11 -0.00812 0.01022 -0.04397
Br12 -0.10604 0.02304 -0.00559
Br13 -0.06978 0.05345 0.02547
Br14 0.07646 -0.05381 -0.02603
Br15 -0.00017 0.02916 -0.01339
Br16 -0.08862 0.05290 0.00525
Br17 0.08099 -0.04837 -0.01668
Br18 -0.00191 -0.03065 0.01353
Br19 0.01846 -0.01029 0.04801
Br20 0.10930 -0.04079 0.00254
Br21 0.02317 -0.00819 0.04134
Br22 0.11133 -0.02272 0.00221
Br23 -0.02660 0.00873 -0.03973
Br24 -0.11137 0.02031 -0.00292
Br25 -0.01201 0.01388 -0.04264
Br26 -0.11202 0.03671 -0.00429
Br27 -0.06424 0.05114 0.01539
Br28 0.06951 -0.05453 -0.01695
Br29 -0.20298 0.05490 -0.06543
Br30 -0.07760 0.05220 0.01849
Br31 0.07993 -0.05623 -0.03203
Br32 0.21142 -0.06687 0.04990
Br33 0.00977 -0.00895 0.04259
Br34 0.10938 -0.02276 0.00081
Br35 0.03656 -0.01363 0.01475
Br36 0.11699 -0.01911 0.01168
Br37 -0.02131 0.00970 -0.03779
Br38 -0.09965 0.02598 -0.00854
Br39 -0.01918 0.00689 -0.04518
Br40 -0.12023 0.03502 -0.00328
Br41 -0.07497 0.05292 0.02629
Br42 0.05917 -0.05051 -0.02459
Y1 0.00455 -0.00718 -0.01069
Y2 -0.00533 0.00339 0.00489
Y3 -0.03890 0.00323 0.02348
Y4 0.02995 0.00099 -0.02090
Y5 0.00002 -0.02668 -0.00144
Y6 0.00928 0.01804 0.00432
Y7 -0.02488 0.00215 0.00514
Y8 0.02076 0.00566 -0.00275
Y9 0.01274 -0.01957 -0.01115
Y10 -0.01156 0.01473 0.02539
Y11 -0.01663 -0.00860 0.00542
Y12 0.03534 -0.00370 -0.01377
Ag1 -0.01552 0.01131 0.02403
Ag2 -0.00892 0.00784 0.02081
Au1 -0.01146 0.01058 0.01712
Au2 -0.00384 0.00928 0.00399

strain yy +1%
stress 0.2355 0.6723 0.2255 -0.0947 -0.0542 0.0707
ε∞ 3.343841 3.290927 3.441756 0.102671 -0.084512 0.139645
K1 -0.01091 -0.00298 0.01199
K2 0.01005 -0.00091 -0.01407
Br1 -0.03187 -0.13498 0.04876
Br2 0.03186 -0.07131 -0.01558
Br3 -0.03807 0.05900 -0.04848
Br4 0.00846 0.15423 -0.03942
Br5 0.01977 0.08738 -0.04272
Br6 -0.02251 0.01440 0.00293
Br7 0.00332 0.08054 -0.03122
Br8 -0.02935 0.01989 0.00664
Br9 -0.00743 -0.08370 0.03032
Br10 0.02830 -0.01265 -0.00313
Br11 -0.01960 -0.07506 0.04302
Br12 0.01800 -0.01588 0.00254
Br13 0.00370 -0.12705 0.01775
Br14 -0.00657 0.12676 -0.01677
Br15 -0.02503 -0.11976 0.05609
Br16 0.02417 -0.06091 0.00209
Br17 -0.02444 0.06045 0.00181
Br18 0.02544 0.11723 -0.05640
Br19 0.00733 0.07300 -0.03596
Br20 -0.02449 0.01837 0.00292
Br21 0.01052 0.08330 -0.04309
Br22 -0.02427 0.01066 0.00339
Br23 -0.01133 -0.08344 0.04375
Br24 0.02522 -0.01000 -0.00318
Br25 -0.01483 -0.08609 0.04092
Br26 0.02397 -0.01985 -0.00254
Br27 0.00058 -0.13305 0.02526
Br28 -0.00570 0.12044 -0.02095
Br29 0.00771 -0.08867 0.03791
Br30 0.03733 -0.08169 0.05985
Br31 -0.01445 0.06358 0.00667
Br32 -0.02224 0.10482 -0.03115
Br33 0.01723 0.06920 -0.04394
Br34 -0.01800 0.01669 -0.00054
Br35 0.00916 0.09099 -0.03563
Br36 -0.02315 0.01015 0.00166
Br37 -0.01139 -0.09105 0.04333
Br38 0.02507 -0.01745 -0.00600
Br39 -0.00800 -0.06293 0.03612
Br40 0.02629 -0.01364 -0.00458
Br41 0.00776 -0.11683 0.01929
Br42 -0.00036 0.12913 -0.02104
Y1 -0.00408 -0.00713 0.03578
Y2 -0.01224 -0.01646 -0.02487
Y3 0.00742 -0.01436 -0.02358
Y4 0.00143 0.00887 0.01628
Y5 0.00777 0.00994 0.01794
Y6 0.02660 0.04144 -0.02929
Y7 0.00126 -0.00705 -0.03193
Y8 0.01126 0.03351 0.02138
Y9 -0.02061 -0.04644 0.05428
Y10 0.00637 0.01122 -0.04265
Y11 -0.00787 -0.01490 -0.02262
Y12 -0.01097 0.00262 0.03570
Ag1 0.01742 0.01643 -0.01855
Ag2 -0.01703 -0.01212 0.02891
Au1 0.01590 -0.00820 -0.02025
Au2 0.00011 0.00228 -0.02515

strain yy -1%
stress -0.2512 -0.7288 -0.2384 0.1113 0.0619 -0.0835
ε∞ 3.384080 3.327167 3.479729 0.096821 -0.087764 0.144311
K1 0.01241 0.00357 -0.01215
K2 -0.01141 0.00016 0.01477
Br1 0.03723 0.14884 -0.05277
Br2 -0.03251 0.07433 0.01574
Br3 0.03922 -0.05978 0.05075
Br4 -0.01020 -0.16595 0.04434
Br5 -0.02391 -0.09600 0.04491
Br6 0.02240 -0.01441 -0.00336
Br7 -0.00556 -0.08839 0.03274
Br8 0.03038 -0.02050 -0.00712
Br9 0.01119 0.09334 -0.03187
Br10 -0.02933 0.01276 0.00379
Br11 0.02377 0.08356 -0.04508
Br12 -0.01696 0.01743 -0.00214
Br13 -0.00025 0.13554 -0.02128
Br14 0.00358 -0.13615 0.02064
Br15 0.02797 0.12789 -0.06033
Br16 -0.02374 0.06273 -0.00345
Br17 0.02433 -0.06281 -0.00212
Br18 -0.02854 -0.12545 0.06118
Br19 -0.01006 -0.08140 0.03776
Br20 0.02403 -0.01909 -0.00289
Br21 -0.01404 -0.09188 0.04586
Br22 0.02472 -0.01099 -0.00467
Br23 0.01494 0.09198 -0.04692
Br24 -0.02627 0.01061 0.00361
Br25 0.01849 0.09519 -0.04351
Br26 -0.02399 0.02030 0.00221
Br27 0.00233 0.14189 -0.02973
Br28 0.00246 -0.12685 0.02474
Br29 -0.00625 0.09764 -0.04149
Br30 -0.03703 0.08271 -0.06322
Br31 0.01282 -0.06554 -0.00526
Br32 0.02161 -0.11394 0.03465
Br33 -0.02075 -0.07644 0.04565
Br34 0.01689 -0.01868 -0.00047
Br35 -0.01233 -0.10123 0.03889
Br36 0.02376 -0.01062 -0.00149
Br37 0.01476 0.10112 -0.04646
Br38 -0.02555 0.01778 0.00568
Br39 0.01062 0.06859 -0.03696
Br40 -0.02625 0.01386 0.00508
Br41 -0.00483 0.12425 -0.02334
Br42 -0.00305 -0.13759 0.02504
Y1 0.00276 0.00660 -0.03780
Y2 0.01460 0.01632 0.02526
Y3 -0.00893 0.01687 0.02315
Y4 -0.00119 -0.00793 -0.01632
Y5 -0.00897 -0.00776 -0.01842
Y6 -0.02769 -0.04765 0.02981
Y7 -0.00130 0.00590 0.03431
Y8 -0.01110 -0.03806 -0.02072
Y9 0.02154 0.05132 -0.05920
Y10 -0.00636 -0.01110 0.04659
Y11 0.00806 0.01589 0.02291
Y12 0.01235 -0.00369 -0.03674
Ag1 -0.01924 -0.01790 0.01943
Ag2 0.01812 0.01393 -0.03094
Au1 -0.01601 0.00719 0.02328
Au2 -0.00376 -0.00229 0.02547

strain zz +1%
stress 0.2921 0.2258 0.6750 0.0160 0.0995 0.0059
ε∞ 3.343881 3.290451 3.444115 0.097128 -0.088285 0.141002
K1 0.01086 0.00877 -0.01963
K2 -0.01558 -0.01234 0.01229
Br1 0.00890 -0.02809 0.03653
Br2 0.02781 -0.02789 0.00441
Br3 -0.04180 0.10348 -0.13221
Br4 -0.00817 0.03055 -0.00640
Br5 -0.03831 0.01546 -0.09580
Br6 -0.06817 0.00300 -0.06932
Br7 -0.04058 0.02292 -0.06924
Br8 -0.06212 0.00365 -0.06163
Br9 0.04241 -0.01801 0.06836
Br10 0.06362 -0.00648 0.05635
Br11 0.03606 -0.00934 0.11300
Br12 0.06065 -0.00124 0.05196
Br13 0.01562 -0.02768 -0.00621
Br14 -0.01684 0.02747 0.00523
Br15 0.00609 -0.02361 0.04619
Br16 0.04415 -0.02662 0.02062
Br17 -0.03316 0.02076 -0.00851
Br18 -0.00327 0.02715 -0.04379
Br19 -0.04734 0.00709 -0.11030
Br20 -0.04959 0.01656 -0.05908
Br21 -0.04421 0.01467 -0.10242
Br22 -0.06590 -0.00195 -0.06806
Br23 0.04024 -0.01487 0.09159
Br24 0.06889 0.00279 0.07253
Br25 0.03686 -0.01385 0.10550
Br26 0.05208 -0.00909 0.06200
Br27 0.01120 -0.03105 -0.00164
Br28 -0.01469 0.03001 0.00358
Br29 0.02045 -0.01760 0.02403
Br30 0.03329 -0.10608 0.11292
Br31 -0.01946 0.03894 -0.00705
Br32 -0.01390 0.02727 -0.01035
Br33 -0.03298 0.01251 -0.11348
Br34 -0.05719 0.00082 -0.03889
Br35 -0.03918 0.01687 -0.06536
Br36 -0.07118 -0.00087 -0.07089
Br37 0.03865 -0.02082 0.08841
Br38 0.06478 -0.00039 0.07278
Br39 0.04610 -0.01014 0.10334
Br40 0.06538 -0.00743 0.05476
Br41 0.01690 -0.02884 -0.00580
Br42 -0.01434 0.02936 0.00610
Y1 -0.00217 -0.02141 -0.02717
Y2 0.00258 0.00937 0.05084
Y3 -0.02323 0.00492 0.02777
Y4 0.02753 -0.00796 -0.02985
Y5 0.02865 -0.00272 -0.03624
Y6 -0.01625 0.00492 0.03917
Y7 -0.01338 0.00894 0.02722
Y8 0.01161 -0.00929 -0.03960
Y9 0.00045 -0.00496 -0.04622
Y10 -0.00744 0.00924 0.00870
Y11 -0.01144 0.01578 0.05132
Y12 0.00986 -0.01037 -0.04375
Ag1 -0.00136 -0.00270 0.00639
Ag2 -0.02240 0.01855 -0.00072
Au1 0.00045 -0.01809 -0.03990
Au2 0.00353 -0.01007 0.00569

strain zz -1%
stress -0.3133 -0.2381 -0.7238 -0.0204 -0.1187 -0.0072
ε∞ 3.384156 3.327399 3.477840 0.102545 -0.083898 0.142878
K1 -0.01056 -0.00899 0.02166
K2 0.01576 0.01228 -0.01336
Br1 -0.00951 0.03046 -0.03792
Br2 -0.03024 0.02656 -0.00552
Br3 0.04419 -0.11367 0.14505
Br4 0.00947 -0.03067 0.00607
Br5 0.04297 -0.01374 0.10094
Br6 0.07257 -0.00152 0.07643
Br7 0.04528 -0.02145 0.07274
Br8 0.06667 -0.00288 0.06948
Br9 -0.04620 0.01685 -0.07191
Br10 -0.06850 0.00584 -0.06293
Br11 -0.04030 0.00820 -0.11951
Br12 -0.06428 -0.00020 -0.05707
Br13 -0.01603 0.02775 0.00674
Br14 0.01750 -0.02846 -0.00530
Br15 -0.00779 0.02297 -0.04671
Br16 -0.04644 0.02761 -0.02553
Br17 0.03466 -0.02112 0.01281
Br18 0.00433 -0.02783 0.04493
Br19 0.05216 -0.00595 0.11559
Br20 0.05250 -0.01593 0.06689
Br21 0.04871 -0.01323 0.10772
Br22 0.07074 0.00284 0.07504
Br23 -0.04438 0.01359 -0.09621
Br24 -0.07445 -0.00340 -0.08016
Br25 -0.04099 0.01274 -0.11117
Br26 -0.05550 0.00700 -0.06997
Br27 -0.01152 0.03205 0.00181
Br28 0.01427 -0.02967 -0.00396
Br29 -0.02064 0.01820 -0.02425
Br30 -0.03354 0.11464 -0.12305
Br31 0.01993 -0.03902 0.00936
Br32 0.01440 -0.02697 0.01047
Br33 0.03734 -0.01088 0.11950
Br34 0.06029 0.00043 0.04269
Br35 0.04322 -0.01593 0.06926
Br36 0.07643 0.00144 0.07853
Br37 -0.04350 0.02017 -0.09326
Br38 -0.06945 -0.00068 -0.08195
Br39 -0.05153 0.00695 -0.10777
Br40 -0.06937 0.00659 -0.06203
Br41 -0.01729 0.02925 0.00609
Br42 0.01483 -0.02963 -0.00655
Y1 0.00137 0.02365 0.02937
Y2 -0.00371 -0.01160 -0.05542
Y3 0.02253 -0.00449 -0.03171
Y4 -0.02781 0.00922 0.03227
Y5 -0.02881 0.00457 0.03876
Y6 0.01784 -0.00775 -0.04415
Y7 0.01341 -0.01135 -0.02779
Y8 -0.01015 0.00812 0.04213
Y9 0.00091 0.00614 0.05006
Y10 0.00866 -0.00936 -0.00855
Y11 0.01040 -0.01652 -0.05442
Y12 -0.00856 0.01176 0.04822
Ag1 0.00139 0.00555 -0.01106
Ag2 0.02564 -0.02216 0.00074
Au1 -0.00109 0.02052 0.04644
Au2 -0.00822 0.01110 -0.00860

strain yz +2%
stress 0.0963 -0.2180 0.0226 0.4043 0.0167 -0.1164
ε∞ 3.362854 3.314574 3.456675 0.100459 -0.084160 0.143894
K1 0.02451 0.02335 0.01410
K2 -0.02409 -0.02426 -0.01824
Br1 0.03061 0.08080 -0.03504
Br2 0.03277 -0.02306 -0.01855
Br3 0.00262 -0.09632 0.19600
Br4 -0.03285 -0.08641 0.04968
Br5 -0.02357 -0.07826 0.02450
Br6 -0.03808 0.01077 -0.00341
Br7 -0.02427 -0.07140 0.03100
Br8 -0.04296 0.00736 -0.00298
Br9 0.02350 0.06348 -0.03055
Br10 0.03868 -0.00940 -0.00471
Br11 0.04459 0.08551 -0.01471
Br12 0.03605 0.00019 0.00103
Br13 0.04251 0.04159 -0.05219
Br14 -0.04113 -0.04245 0.05372
Br15 0.04944 0.10281 -0.05031
Br16 0.03517 -0.00369 -0.04098
Br17 -0.04701 0.01499 0.02479
Br18 -0.04914 -0.10204 0.05702
Br19 -0.02737 -0.06356 0.02025
Br20 -0.02994 0.01250 0.00636
Br21 -0.02323 -0.08073 0.02607
Br22 -0.03280 0.00439 -0.01542
Br23 0.02037 0.07934 -0.03197
Br24 0.04024 -0.00064 0.01583
Br25 0.03220 0.07754 -0.02893
Br26 0.03122 -0.00980 0.00402
Br27 0.03850 0.05687 -0.05957
Br28 -0.03645 -0.04514 0.05637
Br29 -0.00590 0.06666 -0.03659
Br30 -0.00253 0.10950 -0.20431
Br31 -0.04662 0.00148 0.03991
Br32 0.00000 -0.05678 0.03782
Br33 -0.04291 -0.08667 0.02408
Br34 -0.03880 0.00255 -0.00376
Br35 -0.02672 -0.07361 0.03606
Br36 -0.03386 0.00184 -0.00637
Br37 0.03301 0.08726 -0.03094
Br38 0.03850 -0.00619 0.00643
Br39 0.02619 0.06544 -0.01516
Br40 0.03846 -0.01501 -0.00423
Br41 0.03988 0.04435 -0.05697
Br42 -0.04194 -0.04515 0.05525
Y1 0.02035 0.04552 -0.06648
Y2 0.00292 -0.00681 0.04420
Y3 -0.03777 -0.00718 0.03396
Y4 0.04430 0.00305 -0.04427
Y5 0.00909 0.00887 -0.02405
Y6 -0.03639 -0.03909 0.01919
Y7 -0.05882 -0.03315 0.05623
Y8 0.05216 0.00600 -0.05427
Y9 0.01021 0.06785 -0.04703
Y10 -0.01447 -0.06026 0.04605
Y11 -0.04651 -0.00798 0.06199
Y12 0.03791 0.02458 -0.04738
Ag1 0.00202 -0.01085 -0.00011
Ag2 0.01596 0.04886 0.04251
Au1 0.01313 -0.03016 -0.03367
Au2 -0.00093 -0.02924 -0.00127

strain yz -2%
stress -0.1105 0.1933 -0.0497 -0.3917 -0.0148 0.1089
ε∞ 3.365316 3.303585 3.465595 0.099079 -0.088086 0.140054
K1 -0.02547 -0.02507 -0.01561
K2 0.02495 0.02547 0.02070
Br1 -0.02777 -0.07454 0.03304
Br2 -0.03528 0.02257 0.02076
Br3 0.00206 0.08373 -0.17338
Br4 0.03165 0.07990 -0.04771
Br5 0.02322 0.07553 -0.02313
Br6 0.03925 -0.01149 0.00228
Br7 0.02402 0.06820 -0.03058
Br8 0.04560 -0.00940 0.00207
Br9 -0.02298 -0.06119 0.02935
Br10 -0.04155 0.01081 0.00542
Br11 -0.04294 -0.08064 0.01251
Br12 -0.03664 0.00056 -0.00025
Br13 -0.04147 -0.03829 0.05152
Br14 0.04016 0.03766 -0.05254
Br15 -0.04750 -0.09595 0.04570
Br16 -0.03742 0.00484 0.04063
Br17 0.04961 -0.01680 -0.02707
Br18 0.04609 0.09397 -0.05048
Br19 0.02607 0.05903 -0.01807
Br20 0.03046 -0.01349 -0.00716
Br21 0.02203 0.07657 -0.02346
Br22 0.03453 -0.00527 0.01452
Br23 -0.01917 -0.07432 0.02892
Br24 -0.04239 0.00172 -0.01590
Br25 -0.03019 -0.07259 0.02615
Br26 -0.03181 0.00942 -0.00468
Br27 -0.03642 -0.04976 0.05774
Br28 0.03389 0.03986 -0.05479
Br29 0.00714 -0.06135 0.03459
Br30 0.00067 -0.09535 0.18076
Br31 0.04500 -0.00421 -0.03826
Br32 -0.00075 0.05255 -0.03704
Br33 0.04116 0.08180 -0.02155
Br34 0.03916 -0.00304 0.00208
Br35 0.02677 0.07014 -0.03357
Br36 0.03587 -0.00331 0.00655
Br37 -0.03190 -0.08200 0.02878
Br38 -0.04037 0.00790 -0.00602
Br39 -0.02635 -0.06351 0.01398
Br40 -0.03957 0.01559 0.00615
Br41 -0.03839 -0.03937 0.05554
Br42 0.04080 0.04087 -0.05420
Y1 -0.02007 -0.04069 0.06379
Y2 -0.00144 0.00430 -0.04500
Y3 0.03756 0.00774 -0.03518
Y4 -0.04564 -0.00245 0.04599
Y5 -0.01250 -0.00852 0.02527
Y6 0.03938 0.03743 -0.02128
Y7 0.05916 0.02969 -0.05318
Y8 -0.05219 -0.00737 0.05376
Y9 -0.00994 -0.06469 0.04420
Y10 0.01401 0.05855 -0.04316
Y11 0.04724 0.00750 -0.06215
Y12 -0.03722 -0.02246 0.04735
Ag1 -0.00253 0.01209 -0.00032
Ag2 -0.01168 -0.04875 -0.05010
Au1 -0.01453 0.03172 0.04142
Au2 -0.00349 0.02820 0.00431

strain xz +2%
stress -0.0849 -0.1232 0.1932 0.0095 0.5233 0.1201
ε∞ 3.366513 3.310091 3.454257 0.100234 -0.089435 0.141051
K1 -0.00749 0.02781 0.02418
K2 0.00685 -0.02763 -0.03277
Br1 0.04469 0.02858 0.00939
Br2 -0.08350 0.04790 0.07290
Br3 0.06240 -0.01097 -0.07319
Br4 0.00605 -0.05136 0.01119
Br5 -0.07316 -0.01814 -0.07572
Br6 -0.00885 -0.03770 -0.12745
Br7 -0.04018 -0.03149 -0.05282
Br8 0.00798 -0.03942 -0.12114
Br9 0.03195 0.01790 0.08162
Br10 -0.01007 0.03762 0.12555
Br11 0.08688 0.04198 0.07338
Br12 0.00794 0.03413 0.10745
Br13 -0.06024 0.04760 0.03031
Br14 0.05911 -0.04818 -0.02758
Br15 0.02648 0.05625 0.00761
Br16 -0.04294 0.03961 0.06656
Br17 0.05882 -0.04687 -0.03803
Br18 -0.02714 -0.05656 0.00042
Br19 -0.09043 -0.02822 -0.08392
Br20 0.01555 -0.02707 -0.10213
Br21 -0.07082 -0.02099 -0.08063
Br22 -0.00634 -0.02896 -0.12678
Br23 0.06885 0.02194 0.06758
Br24 0.00241 0.03500 0.13045
Br25 0.07934 0.02963 0.06835
Br26 -0.01278 0.03155 0.09856
Br27 -0.03876 0.04207 0.02166
Br28 0.04038 -0.04188 -0.02199
Br29 0.12933 0.00396 0.01789
Br30 -0.06385 0.00893 0.04976
Br31 0.06857 -0.06079 -0.06193
Br32 -0.07298 0.00215 0.00094
Br33 -0.08311 -0.04054 -0.06607
Br34 0.00401 -0.03668 -0.10099
Br35 -0.02879 -0.02541 -0.07241
Br36 -0.01359 -0.03041 -0.13536
Br37 0.07215 0.03006 0.05955
Br38 0.00492 0.03320 0.12601
Br39 0.08556 0.02009 0.08943
Br40 -0.00595 0.03636 0.12252
Br41 -0.05811 0.04717 0.02687
Br42 0.05870 -0.04899 -0.03179
Y1 0.02792 0.03071 -0.01679
Y2 -0.04994 -0.00520 0.03659
Y3 -0.08958 -0.05128 -0.01425
Y4 0.08968 0.06556 0.01444
Y5 0.04599 0.01590 0.05359
Y6 -0.04294 -0.03530 -0.03264
Y7 -0.04204 -0.05545 -0.00580
Y8 0.03583 0.05832 -0.00221
Y9 0.06203 0.02832 -0.04164
Y10 -0.06132 -0.02561 -0.00938
Y11 -0.05562 -0.06564 0.01909
Y12 0.06469 0.05102 -0.00913
Ag1 -0.04914 -0.00008 -0.01252
Ag2 -0.00734 0.02062 -0.05188
Au1 -0.05102 0.01002 0.00587
Au2 -0.00702 -0.00516 0.00921

strain xz -2%
stress 0.0379 0.1086 -0.2435 -0.0225 -0.5325 -0.1170
ε∞ 3.361737 3.307607 3.467545 0.099303 -0.082889 0.143005
K1 0.00554 -0.02790 -0.01991
K2 -0.00480 0.02726 0.02948
Br1 -0.04743 -0.02717 -0.01506
Br2 0.07337 -0.04499 -0.07199
Br3 -0.05802 0.00860 0.07197
Br4 -0.00417 0.04933 -0.01173
Br5 0.07947 0.02071 0.08615
Br6 0.02035 0.03708 0.13489
Br7 0.04832 0.03353 0.05828
Br8 0.00264 0.03711 0.12652
Br9 -0.04159 -0.01832 -0.08807
Br10 -0.00212 -0.03631 -0.13189
Br11 -0.08979 -0.04343 -0.08321
Br12 -0.01842 -0.03365 -0.11167
Br13 0.05490 -0.04533 -0.02864
Br14 -0.05389 0.04491 0.02665
Br15 -0.02702 -0.05645 -0.01028
Br16 0.03591 -0.03623 -0.06794
Br17 -0.05166 0.04358 0.03490
Br18 0.02706 0.05550 0.00291
Br19 0.09715 0.03011 0.09645
Br20 -0.00666 0.02421 0.10729
Br21 0.07776 0.02350 0.09274
Br22 0.01712 0.02794 0.13168
Br23 -0.07524 -0.02434 -0.07885
Br24 -0.01480 -0.03357 -0.13672
Br25 -0.08447 -0.03135 -0.07932
Br26 0.00266 -0.03001 -0.10397
Br27 0.03409 -0.03870 -0.02077
Br28 -0.03635 0.03987 0.02104
Br29 -0.13547 -0.00171 -0.01845
Br30 0.06138 -0.00904 -0.04899
Br31 -0.06018 0.05557 0.06161
Br32 0.07223 -0.00320 -0.00214
Br33 0.08595 0.04249 0.07505
Br34 0.00637 0.03570 0.10317
Br35 0.03903 0.02611 0.07929
Br36 0.02685 0.02943 0.14376
Br37 -0.07653 -0.03161 -0.07037
Br38 -0.01522 -0.03151 -0.13290
Br39 -0.09310 -0.02424 -0.10063
Br40 -0.00451 -0.03424 -0.12860
Br41 0.05285 -0.04409 -0.02571
Br42 -0.05271 0.04621 0.02955
Y1 -0.03116 -0.02890 0.01797
Y2 0.05212 0.00509 -0.03762
Y3 0.09217 0.05302 0.01305
Y4 -0.09123 -0.06505 -0.01437
Y5 -0.05297 -0.01524 -0.05454
Y6 0.05198 0.03485 0.03180
Y7 0.04227 0.05294 0.00490
Y8 -0.03382 -0.05958 0.00559
Y9 -0.06608 -0.03046 0.04182
Y10 0.06543 0.02697 0.01249
Y11 0.05428 0.06507 -0.02131
Y12 -0.06646 -0.05071 0.01217
Ag1 0.05015 0.00486 0.01722
Ag2 0.00586 -0.01973 0.05637
Au1 0.05778 -0.01037 -0.00073
Au2 0.00284 0.00587 -0.01035

strain xy +2%
stress -0.1797 0.1389 0.0059 -0.1139 0.1249 0.4174
ε∞ 3.370946 3.307374 3.462492 0.101247 -0.087094 0.141424
K1 0.00121 -0.02283 0.02656
K2 0.00077 0.01991 -0.02573
Br1 -0.03111 -0.07604 0.04419
Br2 -0.08451 0.05420 0.04044
Br3 0.07291 -0.08149 0.00655
Br4 0.06050 0.03844 -0.03501
Br5 0.01550 0.04286 -0.02710
Br6 0.05370 -0.04531 -0.03555
Br7 0.02001 0.02364 -0.02447
Br8 0.06550 -0.05277 -0.04285
Br9 -0.02341 -0.03034 0.02352
Br10 -0.05397 0.05568 0.03833
Br11 -0.01563 -0.04174 0.04600
Br12 -0.04585 0.03637 0.03508
Br13 -0.09547 -0.00101 0.04219
Br14 0.09430 -0.00584 -0.03934
Br15 -0.04983 -0.04714 0.05455
Br16 -0.10021 0.05022 0.03885
Br17 0.09546 -0.04902 -0.04955
Br18 0.05309 0.04866 -0.05414
Br19 0.01658 0.02357 -0.03158
Br20 0.07124 -0.04566 -0.03373
Br21 0.00679 0.03591 -0.03098
Br22 0.04461 -0.04588 -0.03603
Br23 -0.00953 -0.04015 0.03034
Br24 -0.04306 0.04289 0.04081
Br25 -0.02394 -0.02832 0.03446
Br26 -0.06317 0.04209 0.03322
Br27 -0.09419 0.00062 0.03879
Br28 0.09858 -0.01415 -0.03717
Br29 -0.05662 -0.02191 0.00768
Br30 -0.07576 0.06566 0.00135
Br31 0.07832 -0.01454 -0.05192
Br32 0.10706 0.01034 0.00316
Br33 0.01478 0.03308 -0.04303
Br34 0.04677 -0.03482 -0.03775
Br35 0.01789 0.03271 -0.03065
Br36 0.03963 -0.04132 -0.03285
Br37 -0.01043 -0.03926 0.02999
Br38 -0.05626 0.04374 0.03707
Br39 -0.01046 -0.02254 0.02687
Br40 -0.06954 0.05484 0.03796
Br41 -0.09481 0.01234 0.04047
Br42 0.08931 0.00505 -0.04407
Y1 0.02071 -0.01031 0.03362
Y2 -0.03561 -0.05242 -0.01290
Y3 -0.02719 -0.01743 -0.05190
Y4 0.02192 0.03744 0.05603
Y5 0.09044 0.02703 0.02589
Y6 -0.04842 0.04691 -0.04912
Y7 -0.01882 -0.01889 -0.06563
Y8 0.00638 0.05578 0.05820
Y9 0.06063 -0.01965 0.02362
Y10 -0.03869 0.02215 -0.02931
Y11 -0.00218 -0.05338 -0.05975
Y12 0.02964 0.00747 0.05404
Ag1 -0.03700 0.01566 -0.00896
Ag2 -0.01512 -0.03003 0.02921
Au1 -0.05214 0.00833 -0.01255
Au2 -0.01128 0.01060 -0.00545

strain xy -2%
stress 0.1530 -0.1692 -0.0201 0.1113 -0.1123 -0.4180
ε∞ 3.357430 3.310815 3.459276 0.098499 -0.085132 0.142602
K1 0.00321 0.02540 -0.02848
K2 -0.00532 -0.02309 0.02839
Br1 0.03202 0.08404 -0.04710
Br2 0.07727 -0.05141 -0.03520
Br3 -0.06528 0.07744 -0.00964
Br4 -0.05769 -0.04242 0.03447
Br5 -0.01687 -0.04674 0.02814
Br6 -0.04940 0.04416 0.03141
Br7 -0.01902 -0.02513 0.02407
Br8 -0.05945 0.05052 0.03863
Br9 0.02452 0.03276 -0.02301
Br10 0.04758 -0.05470 -0.03432
Br11 0.01827 0.04645 -0.04795
Br12 0.04314 -0.03505 -0.03176
Br13 0.09170 0.00645 -0.04070
Br14 -0.09004 -0.00059 0.03801
Br15 0.04883 0.05239 -0.05579
Br16 0.09463 -0.04316 -0.03748
Br17 -0.08934 0.04151 0.04656
Br18 -0.05310 -0.05510 0.05642
Br19 -0.01786 -0.02780 0.03204
Br20 -0.06692 0.04339 0.02969
Br21 -0.00804 -0.03935 0.03203
Br22 -0.04034 0.04517 0.03186
Br23 0.01074 0.04394 -0.03165
Br24 0.03875 -0.04229 -0.03810
Br25 0.02554 0.03276 -0.03561
Br26 0.05958 -0.04156 -0.02998
Br27 0.08952 0.00645 -0.03748
Br28 -0.09394 0.00877 0.03507
Br29 0.05738 0.02439 -0.00788
Br30 0.06763 -0.06274 0.00155
Br31 -0.07531 0.01079 0.05107
Br32 -0.10342 -0.01034 -0.00272
Br33 -0.01683 -0.03635 0.04441
Br34 -0.04442 0.03366 0.03404
Br35 -0.01807 -0.03563 0.03123
Br36 -0.03531 0.04103 0.03076
Br37 0.01065 0.04283 -0.03147
Br38 0.05160 -0.04215 -0.03390
Br39 0.01145 0.02442 -0.02705
Br40 0.06451 -0.05377 -0.03376
Br41 0.09038 -0.00658 -0.03886
Br42 -0.08574 -0.01072 0.04272
Y1 -0.02187 0.00606 -0.03538
Y2 0.03819 0.05509 0.01180
Y3 0.02381 0.01778 0.05283
Y4 -0.02147 -0.03671 -0.05668
Y5 -0.08694 -0.03400 -0.02580
Y6 0.04746 -0.04679 0.05101
Y7 0.01689 0.01817 0.06930
Y8 -0.00522 -0.05904 -0.05866
Y9 -0.05971 0.01619 -0.02771
Y10 0.03861 -0.01624 0.03365
Y11 0.00314 0.05442 0.06024
Y12 -0.02629 -0.00712 -0.05595
Ag1 0.03406 -0.01428 0.01018
Ag2 0.01656 0.03400 -0.03078
Au1 0.04783 -0.00940 0.01537
Au2 0.00775 -0.01017 0.00389
```

For the strain xx, ε∞ xx has the slope (3.349472 − 3.378798)/0.02 = -1.4663. The slope of the inverse is −ε∞⁻¹ (slope) ε∞⁻¹. Here and for the indices, ε∞ is the unstrained one of the permittivity's run, from a mesh of 2×2×2, whose xx, yy, zz, yz, xz and xy are 3.3714, 3.3127, 3.4617, 0.1010, -0.0850, 0.1442. With the light's pairs xx, yy, zz, yz, xz and xy as rows and the strains as columns, and averaged over the symmetry, p with the atoms held is:

```
 0.131   0.176   0.179   0.006  -0.010  -0.030
 0.172   0.166   0.168  -0.024  -0.006   0.008
 0.177   0.160   0.141   0.018   0.029  -0.006
 0.005  -0.035   0.013  -0.003  -0.003  -0.006
-0.009  -0.004   0.026  -0.007   0.015   0.003
-0.032   0.006  -0.007  -0.008   0.005   0.003
```

The strain's forces shift the atoms by the inverse of the force constants times those forces, and the Raman tensors turn the shifts into a further change of ε∞, 4π/V times their product. That adds:

```
 0.149   0.093   0.109  -0.019   0.024   0.000
 0.137   0.134   0.119  -0.003   0.004  -0.033
 0.076   0.106   0.107  -0.033  -0.011  -0.001
-0.055  -0.022  -0.049   0.012  -0.017   0.005
 0.044   0.039   0.004   0.002  -0.007  -0.024
-0.025  -0.073  -0.045   0.019  -0.015   0.006
```

So the whole tensor is:

```
 0.280   0.268   0.287  -0.014   0.014  -0.030
 0.310   0.300   0.286  -0.027  -0.002  -0.025
 0.253   0.266   0.248  -0.015   0.017  -0.007
-0.049  -0.056  -0.036   0.009  -0.020  -0.001
 0.035   0.034   0.030  -0.006   0.008  -0.020
-0.057  -0.068  -0.052   0.012  -0.010   0.009
```

The strain xx was repeated from a mesh of 3×3×2, which returned these values of ε∞ for its two senses:

```
3.356147 3.294012 3.440314 0.098750 -0.083259 0.146005
3.386359 3.331537 3.483144 0.102380 -0.087282 0.141600
```

Its largest entry is p₂₁ = 0.310. The tests of the frequencies move the ions' part by up to 0.0003, and the Raman tensors' error by up to 0.0021. That repeat moves its column by up to 0.0039. In quadrature, and rounded up, that is ±0.005. The cutoff and the size of the strains weren't tested.

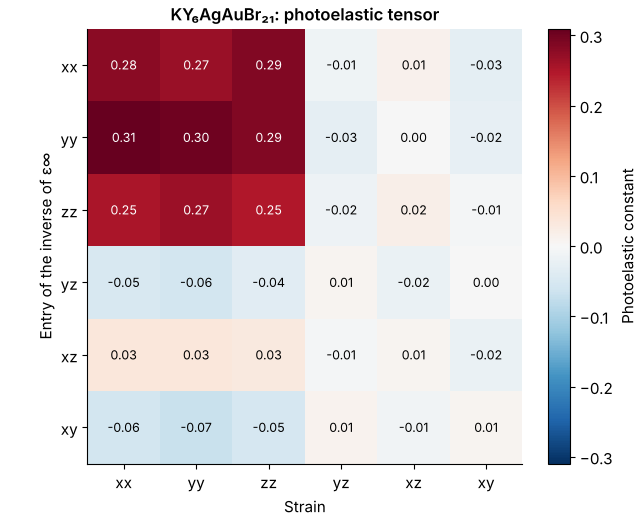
The photoelastic constants of ordering F2-1 (P1), with the atoms free: the change of each entry of the inverse of ε∞ for each strain.

The same stresses and forces give the elastic constants in GPa, with the atoms free:

```
18.0   9.0   9.2   0.5  -0.2   2.5
 9.0  19.7  10.0   3.0   1.1   1.1
 9.2  10.0  23.5   3.1  -1.9   1.3
 0.5   3.0   3.1   7.3  -0.1   1.5
-0.2   1.1  -1.9  -0.1   5.8  -0.3
 2.5   1.1   1.3   1.5  -0.3   6.7
```

Their inverse gives the strains for a pressure of 1 GPa as -3.3529, -2.8760, -2.0847, 1.9692, -0.1308, 1.6764%. Through p, ε∞ then changes by 0.26511, 0.27745 and 0.25626 along x, y and z, and over 2n that is 0.07219, 0.07622 and 0.06887 in the index for each GPa.

Sound bends light in proportion to n⁶p²/ρv³. The density ρ is 4238 kg/m³, and the speed v of a compression along each axis, taken as √(C/ρ) with that axis's own constant, is 2059, 2157 and 2354 m/s. With the light's polarisation as rows and the sound's direction as columns, the figures in 10⁻¹⁵ s³/kg are:

```
80.92  64.90  57.26
94.16  77.04  53.86
71.77  68.95  46.27
```

That leaves out the coupling to shear waves along an axis of low symmetry.

The error bars are numerical, and rounded up. They leave out the functional's own error, which is usually the larger, and all effects of temperature.

These are this log's own runs. The modes and the unstrained crystal's tensors are from those of the earlier logs, whose wall times name their builds.

```
Our DFT code, r²SCAN+rVV10, the stress and forces of a strained cell: 60 atoms (P1 at rest), 3×3×2 k-points, 500 eV, 42 s (median of 12 runs) on one NVIDIA H100 GPU
Our DFT code, r²SCAN, ε∞ of a strained cell: 60 atoms (P1 at rest), 2×2×2 k-points, 500 eV, 3.0 min (median of 12 runs) on one NVIDIA H100 GPU; the unmoved cell's ε∞ took 8 s, but in a newer build
Our DFT code, r²SCAN, ε∞ of a strained cell, from a finer mesh: 60 atoms (P1 at rest), 3×3×2 k-points, 500 eV, 5.1 min (median of 2 runs) on one NVIDIA H100 GPU
```
